# Isotope shifts of the vibrations: KRbAgSn3F9, polymorph F1

The nominal charges in KRbAgSn3F9 are K +1, Rb +1, Ag +1, Sn +2 and F -1.

## Ordering F1-1 (P1)

It stands for 66% of the polymorph at 300 K. Its modes are its own, so what follows isn't averaged with other orderings.

The modes are from r²SCAN+rVV10, in our DFT code.

Changing an isotope changes the masses and leaves the force constants alone, so the shifts show which atoms each line belongs to. The dynamical matrix was built again from the force constants that were calculated for the vibrations at Γ, with each of the elements below in turn given another mass, and modes were paired by the overlap of their eigenvectors. A star marks a pair whose squared overlap is under 0.7, where the new mass mixes neighbouring modes and the shift means little. The masses are physical constants.

| Element | Usual mass (amu) | Substituted mass (amu) |
| --- | --- | --- |
| K | 39.098 | 40.962 |
| Rb | 85.468 | 86.909 |
| Ag | 107.868 | 108.905 |
| Sn | 118.710 | 123.905 |

| cm⁻¹ | Symmetry | K's share (%), and shift with ⁴¹K (cm⁻¹) | Rb's share (%), and shift with ⁸⁷Rb (cm⁻¹) | Ag's share (%), and shift with ¹⁰⁹Ag (cm⁻¹) | Sn's share (%), and shift with ¹²⁴Sn (cm⁻¹) |
| --- | --- | --- | --- | --- | --- |
| 20.0 | A | 3, -0.01 | 7, -0.01 | 55, -0.05 | 23, -0.10 |
| 22.9 | A | 5, -0.03 | 14, -0.03 | 12, -0.01 | 53, -0.26 |
| 30.7 | A | 2, -0.01 | 4, -0.01 | 70, -0.10 | 18, -0.13 |
| 31.8 | A | 1, -0.01 | 3, -0.01 | 6, -0.01 | 52, -0.35 |
| 38.9 | A | 3, -0.02 | 14, -0.05 | 1, 0.00 | 56, -0.47 |
| 45.6 | A | 3, -0.03 | 3, -0.01 | 48, -0.10 | 28, -0.28 |
| 50.9 | A | 5, -0.06 | 24, -0.10 | 13, -0.03 | 30, -0.34 |
| 55.1 | A | 1, -0.01 | 3, -0.01 | 7, -0.02 | 45, -0.54 |
| 57.1 | A | 3, -0.04 | 2, -0.01 | 6, -0.02 | 17, -0.20 |
| 65.2 | A | 8, -0.12 | 25, -0.14 | 3, -0.01 | 43, -0.62 |
| 66.9 | A | 8, -0.13 | 23, -0.13 | 2, -0.01 | 50, -0.73 |
| 71.2 | A | 13, -0.22 | 22, -0.13 | 8, -0.03 | 31, -0.48 |
| 72.7 | A | 2, -0.04 | 8, -0.05 | 13, -0.05 | 21, -0.31 |
| 78.2 | A | 6, -0.11 | 21, -0.14 | 31, -0.12 | 15, -0.25 |
| 81.9 | A | 9, -0.32* | 12, -0.10 | 8, -0.03 | 41, -0.80 |
| 82.1 | A | 16, -0.17* | 15, -0.09 | 14, -0.05 | 23, -0.36 |
| 84.3 | A | 6, -0.12 | 22, -0.16 | 3, -0.01 | 18, -0.32 |
| 85.1 | A | 6, -0.14 | 25, -0.17 | 14, -0.05 | 19, -0.34 |
| 86.6 | A | 13, -0.25 | 6, -0.05 | 3, -0.01 | 24, -0.43 |
| 88.1 | A | 5, -0.11 | 20, -0.14 | 8, -0.03 | 36, -0.67 |
| 93.0 | A | 10, -0.22 | 28, -0.22 | 2, -0.01 | 35, -0.70 |
| 93.9 | A | 6, -0.13 | 29, -0.22 | 2, -0.01 | 40, -0.79 |
| 97.7 | A | 5, -0.13 | 36, -0.29 | 2, -0.01 | 29, -0.62 |
| 99.8 | A | 10, -0.24 | 18, -0.15 | 12, -0.06 | 20, -0.50 |
| 100.8 | A | 4, -0.09 | 8, -0.07 | 9, -0.04 | 32, -0.63 |
| 106.0 | A | 2, -0.06 | 2, -0.02 | 3, -0.02 | 26, -0.59 |
| 107.0 | A | 5, -0.15 | 12, -0.10 | 7, -0.04 | 15, -0.34 |
| 110.1 | A | 4, -0.12 | 3, -0.03 | 17, -0.09 | 28, -0.69 |
| 111.1 | A | 2, -0.04 | 8, -0.07 | 29, -0.15 | 25, -0.60 |
| 114.1 | A | 3, -0.07 | 15, -0.14 | 2, -0.01 | 25, -0.57 |
| 119.5 | A | 42, -1.27 | 2, -0.02 | 18, -0.10 | 10, -0.27 |
| 121.4 | A | 10, -0.21 | 5, -0.05 | 3, -0.02 | 20, -0.52 |
| 124.2 | A | 8, -0.20 | 9, -0.10 | 2, -0.01 | 21, -0.66 |
| 124.7 | A | 4, -0.12 | 12, -0.12 | 4, -0.02 | 19, -0.42 |
| 128.9 | A | 9, -0.29 | 8, -0.09 | 2, -0.01 | 13, -0.35 |
| 131.0 | A | 11, -0.35 | 3, -0.03 | 5, -0.03 | 19, -0.56 |
| 133.8 | A | 9, -0.27 | 6, -0.06 | 13, -0.08 | 23, -0.61 |
| 139.2 | A | 18, -0.61 | 5, -0.06 | 21, -0.14 | 21, -0.61 |
| 141.2 | A | 22, -0.67 | 21, -0.24 | 2, -0.01 | 21, -0.62 |
| 143.4 | A | 24, -0.76 | 11, -0.13 | 1, -0.01 | 21, -0.64 |
| 148.4 | A | 24, -0.80 | 7, -0.08 | 11, -0.07 | 18, -0.58 |
| 158.1 | A | 15, -0.55 | 20, -0.26 | 2, -0.01 | 10, -0.32 |
| 160.6 | A | 13, -0.51 | 19, -0.25 | 2, -0.02 | 8, -0.27 |
| 169.3 | A | 2, -0.07 | 1, -0.02 | 24, -0.20 | 6, -0.23 |
| 175.5 | A | 7, -0.29 | 1, -0.02 | 25, -0.20 | 11, -0.39 |
| 179.7 | A | 1, -0.05 | 0, 0.00 | 1, -0.01 | 18, -0.68 |
| 187.7 | A | 3, -0.24 | 0, 0.00 | 1, -0.01 | 14, -0.57 |
| 188.2 | A | 8, -0.27 | 0, 0.00 | 0, 0.00 | 13, -0.53 |
| 196.3 | A | 22, -1.25 | 1, -0.02 | 0, 0.00 | 13, -0.53 |
| 196.7 | A | 12, -0.36 | 1, -0.01 | 0, 0.00 | 15, -0.59 |
| 199.2 | A | 12, -0.61 | 1, -0.01 | 1, -0.01 | 7, -0.29 |
| 201.3 | A | 28, -1.26 | 0, -0.01 | 0, 0.00 | 14, -0.62 |
| 204.6 | A | 21, -0.97 | 1, -0.01 | 0, 0.00 | 10, -0.43 |
| 206.2 | A | 22, -1.02 | 1, -0.02 | 0, 0.00 | 17, -0.75 |
| 211.6 | A | 24, -1.02 | 1, -0.01 | 0, 0.00 | 10, -0.45 |
| 213.4 | A | 34, -1.54 | 0, -0.01 | 0, 0.00 | 9, -0.43 |
| 219.6 | A | 1, -0.03 | 0, 0.00 | 0, 0.00 | 14, -0.66 |
| 221.5 | A | 1, -0.07 | 0, 0.00 | 2, -0.02 | 31, -1.61 |
| 223.2 | A | 2, -0.07 | 0, 0.00 | 2, -0.02 | 28, -1.19 |
| 226.7 | A | 0, -0.01 | 1, -0.01 | 1, -0.01 | 22, -0.99 |
| 229.7 | A | 1, -0.06 | 0, 0.00 | 0, 0.00 | 3, -0.14 |
| 236.3 | A | 1, -0.03 | 0, 0.00 | 1, -0.01 | 8, -0.38 |
| 238.2 | A | 0, -0.02 | 0, 0.00 | 0, -0.01 | 7, -0.33 |
| 261.8 | A | 1, -0.04 | 0, 0.00 | 1, -0.02 | 18, -0.99 |
| 266.2 | A | 1, -0.03 | 0, 0.00 | 0, 0.00 | 10, -0.55 |
| 291.0 | A | 0, -0.03 | 0, 0.00 | 0, 0.00 | 5, -0.31 |
| 294.3 | A | 1, -0.05 | 0, 0.00 | 0, 0.00 | 4, -0.27 |
| 300.5 | A | 0, 0.00 | 0, 0.00 | 0, 0.00 | 1, -0.17 |
| 302.0 | A | 1, -0.05 | 0, 0.00 | 0, 0.00 | 20, -1.17 |
| 304.8 | A | 1, -0.05 | 0, 0.00 | 0, 0.00 | 20, -1.27 |
| 333.0 | A | 1, -0.07 | 0, 0.00 | 0, 0.00 | 2, -0.14 |
| 338.1 | A | 1, -0.08 | 0, 0.00 | 0, 0.00 | 2, -0.13 |
| 349.8 | A | 0, 0.00 | 0, 0.00 | 0, 0.00 | 0, -0.01 |
| 389.5 | A | 0, 0.00 | 0, 0.00 | 0, 0.00 | 2, -0.14 |
| 393.1 | A | 0, -0.01 | 0, 0.00 | 0, 0.00 | 2, -0.15 |
| 465.2 | A | 0, -0.02 | 0, 0.00 | 0, 0.00 | 12, -1.18 |
| 472.0 | A | 0, 0.00 | 0, 0.00 | 0, 0.00 | 12, -1.22 |
| 480.2 | A | 0, 0.00 | 0, 0.00 | 0, 0.00 | 13, -1.34 |
| 482.2 | A | 0, -0.01 | 0, 0.00 | 0, 0.00 | 12, -1.25 |
| 488.3 | A | 0, 0.00 | 0, 0.00 | 0, 0.00 | 13, -1.35 |
| 489.6 | A | 0, 0.00 | 0, 0.00 | 0, 0.00 | 14, -1.44 |
| 496.3 | A | 0, 0.00 | 0, 0.00 | 0, 0.00 | 13, -1.30 |
| 507.0 | A | 0, 0.00 | 0, 0.00 | 0, 0.00 | 14, -1.48 |
| 512.3 | A | 0, 0.00 | 0, 0.00 | 0, 0.00 | 13, -1.44 |
| 513.1 | A | 0, 0.00 | 0, 0.00 | 0, 0.00 | 13, -1.42 |
| 515.4 | A | 0, 0.00 | 0, 0.00 | 0, 0.00 | 14, -1.55 |
| 546.7 | A | 0, -0.01 | 0, 0.00 | 0, 0.00 | 15, -1.73 |

For a small change of mass, or a mode that the element dominates, and unless the mode mixes with a near one of its own symmetry, a shift is close to ω[√(1 − s(1 − m/m′)) − 1], where m and m′ are the two masses and s is the element's share of the kinetic energy. That is exact for a diatomic molecule, and for any mode to first order in the change of mass. For the mode at 547 cm⁻¹ (A) with ¹²⁴Sn that is 546.7 × [√(1 − 0.151 × 0.0419) − 1] = -1.74 cm⁻¹, against -1.73 from the whole matrix. The shifts are harmonic, and leave out the change of volume and the disorder of a mixture of isotopes.

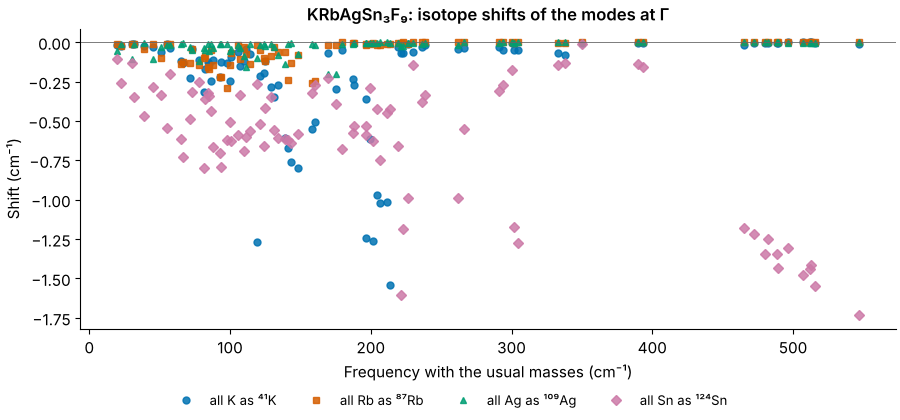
How far each real mode at Γ of ordering F1-1 (P1) moves when all atoms of one element are given another isotope's mass.

## Ordering F1-3 (P1)

It stands for 20% of the polymorph at 300 K. Its modes are its own, so what follows isn't averaged with other orderings.

The modes are from r²SCAN+rVV10, in our DFT code.

Changing an isotope changes the masses and leaves the force constants alone, so the shifts show which atoms each line belongs to. The dynamical matrix was built again from the force constants that were calculated for the vibrations at Γ, with each of the elements below in turn given another mass, and modes were paired by the overlap of their eigenvectors. A star marks a pair whose squared overlap is under 0.7, where the new mass mixes neighbouring modes and the shift means little. The masses are physical constants.

| Element | Usual mass (amu) | Substituted mass (amu) |
| --- | --- | --- |
| K | 39.098 | 40.962 |
| Rb | 85.468 | 86.909 |
| Ag | 107.868 | 108.905 |
| Sn | 118.710 | 123.905 |

| cm⁻¹ | Symmetry | K's share (%), and shift with ⁴¹K (cm⁻¹) | Rb's share (%), and shift with ⁸⁷Rb (cm⁻¹) | Ag's share (%), and shift with ¹⁰⁹Ag (cm⁻¹) | Sn's share (%), and shift with ¹²⁴Sn (cm⁻¹) |
| --- | --- | --- | --- | --- | --- |
| 20.9 | A | 3, -0.02 | 10, -0.02 | 32, -0.03 | 39, -0.18 |
| 22.7 | A | 4, -0.02 | 11, -0.02 | 27, -0.03 | 39, -0.18 |
| 29.9 | A | 2, -0.01 | 5, -0.01 | 50, -0.07 | 29, -0.19 |
| 34.9 | A | 3, -0.02 | 6, -0.02 | 18, -0.03 | 46, -0.34 |
| 37.5 | A | 2, -0.02 | 9, -0.03 | 8, -0.01 | 52, -0.42 |
| 42.6 | A | 1, -0.01 | 3, -0.01 | 7, -0.01 | 13, -0.12 |
| 49.9 | A | 7, -0.09 | 15, -0.06 | 22, -0.05 | 35, -0.38 |
| 51.6 | A | 2, -0.02 | 6, -0.02 | 46, -0.11 | 22, -0.24 |
| 57.2 | A | 1, -0.02 | 4, -0.02 | 5, -0.01 | 56, -0.69 |
| 65.8 | A | 4, -0.07 | 35, -0.20 | 6, -0.02 | 35, -0.54 |
| 67.4 | A | 12, -0.21 | 23, -0.13 | 10, -0.03 | 29, -0.52* |
| 67.7 | A | 9, -0.14 | 23, -0.13 | 5, -0.02 | 45, -0.53* |
| 72.3 | A | 6, -0.10 | 6, -0.04 | 22, -0.08 | 15, -0.24 |
| 76.7 | A | 5, -0.10 | 6, -0.04 | 25, -0.09 | 27, -0.46 |
| 78.5 | A | 8, -0.16 | 25, -0.17 | 7, -0.03 | 17, -0.28 |
| 80.8 | A | 14, -0.28 | 33, -0.23 | 4, -0.01 | 23, -0.41 |
| 82.6 | A | 4, -0.08 | 5, -0.03 | 12, -0.05 | 53, -0.93 |
| 84.0 | A | 7, -0.16 | 20, -0.14 | 16, -0.06 | 27, -0.49 |
| 84.7 | A | 7, -0.13 | 31, -0.22 | 5, -0.02 | 20, -0.36 |
| 89.3 | A | 5, -0.10 | 17, -0.13 | 1, 0.00 | 22, -0.42 |
| 93.4 | A | 6, -0.13 | 37, -0.29 | 1, 0.00 | 29, -0.57 |
| 95.7 | A | 6, -0.14 | 21, -0.17 | 4, -0.02 | 25, -0.54 |
| 97.7 | A | 5, -0.12 | 4, -0.03 | 5, -0.02 | 37, -0.77 |
| 99.2 | A | 11, -0.26 | 14, -0.11 | 1, -0.01 | 29, -0.60 |
| 103.6 | A | 10, -0.31 | 3, -0.02 | 7, -0.03 | 36, -0.82 |
| 106.4 | A | 31, -0.76 | 15, -0.14 | 5, -0.03 | 19, -0.46 |
| 107.1 | A | 2, -0.05 | 4, -0.04 | 2, -0.01 | 39, -0.86 |
| 111.3 | A | 3, -0.07 | 5, -0.05 | 15, -0.08 | 31, -0.90 |
| 112.0 | A | 7, -0.16 | 8, -0.07 | 11, -0.06 | 27, -0.46 |
| 114.2 | A | 1, -0.02 | 28, -0.26 | 11, -0.06 | 6, -0.15 |
| 119.5 | A | 3, -0.15 | 3, -0.03 | 18, -0.10 | 31, -0.82 |
| 121.2 | A | 26, -0.74 | 7, -0.07 | 6, -0.03 | 9, -0.22 |
| 122.2 | A | 3, -0.07 | 3, -0.03 | 6, -0.03 | 20, -0.50 |
| 125.8 | A | 10, -0.30 | 8, -0.08 | 7, -0.04 | 16, -0.43 |
| 128.4 | A | 14, -0.40 | 10, -0.10 | 1, -0.01 | 9, -0.24 |
| 133.0 | A | 37, -1.09 | 3, -0.03 | 7, -0.04 | 11, -0.33 |
| 134.6 | A | 17, -0.57 | 19, -0.21 | 10, -0.07 | 17, -0.50 |
| 137.7 | A | 18, -0.52 | 6, -0.07 | 4, -0.03 | 25, -0.71 |
| 140.7 | A | 14, -0.43 | 7, -0.08 | 22, -0.14 | 20, -0.61 |
| 141.2 | A | 5, -0.15 | 2, -0.02 | 16, -0.10 | 22, -0.64 |
| 145.4 | A | 20, -0.65 | 12, -0.14 | 3, -0.02 | 14, -0.42 |
| 160.5 | A | 12, -0.49 | 20, -0.26 | 7, -0.06 | 9, -0.30 |
| 161.8 | A | 15, -0.59 | 22, -0.29 | 4, -0.03 | 11, -0.37 |
| 166.8 | A | 3, -0.11 | 1, -0.01 | 26, -0.21 | 8, -0.28 |
| 173.8 | A | 8, -0.31 | 2, -0.03 | 17, -0.14 | 10, -0.38 |
| 179.1 | A | 2, -0.08 | 0, 0.00 | 1, -0.01 | 16, -0.60 |
| 184.3 | A | 16, -0.68 | 0, 0.00 | 0, 0.00 | 9, -0.36 |
| 186.6 | A | 1, -0.07 | 0, 0.00 | 1, -0.01 | 7, -0.29 |
| 194.4 | A | 23, -1.22 | 1, -0.02 | 0, 0.00 | 12, -0.49 |
| 195.6 | A | 9, -0.32 | 1, -0.02 | 0, 0.00 | 18, -0.75 |
| 197.4 | A | 16, -0.75 | 1, -0.01 | 0, 0.00 | 13, -0.55 |
| 199.3 | A | 7, -0.33 | 2, -0.04 | 0, 0.00 | 13, -0.53 |
| 202.3 | A | 19, -0.82 | 1, -0.02 | 0, 0.00 | 18, -0.80 |
| 204.0 | A | 20, -0.87 | 1, -0.02 | 1, -0.01 | 17, -0.71 |
| 210.0 | A | 34, -1.54 | 1, -0.01 | 0, 0.00 | 8, -0.34 |
| 212.5 | A | 33, -1.53 | 1, -0.02 | 0, 0.00 | 11, -0.49 |
| 218.9 | A | 1, -0.03 | 0, -0.01 | 1, -0.01 | 26, -1.25 |
| 221.3 | A | 1, -0.05 | 0, 0.00 | 1, -0.01 | 20, -0.94 |
| 222.3 | A | 1, -0.05 | 0, 0.00 | 4, -0.04 | 19, -0.89 |
| 226.2 | A | 1, -0.05 | 0, 0.00 | 1, -0.01 | 40, -1.87 |
| 233.1 | A | 1, -0.04 | 0, 0.00 | 1, -0.01 | 5, -0.21 |
| 237.1 | A | 0, -0.01 | 0, 0.00 | 0, 0.00 | 5, -0.23 |
| 237.5 | A | 0, -0.01 | 0, 0.00 | 0, 0.00 | 4, -0.17 |
| 262.7 | A | 1, -0.05 | 0, 0.00 | 1, -0.02 | 18, -1.00 |
| 269.0 | A | 1, -0.03 | 0, 0.00 | 0, 0.00 | 10, -0.59 |
| 288.0 | A | 0, -0.01 | 0, 0.00 | 0, 0.00 | 7, -0.45 |
| 291.6 | A | 0, -0.02 | 0, 0.00 | 0, 0.00 | 5, -0.28 |
| 301.3 | A | 0, -0.02 | 0, 0.00 | 0, 0.00 | 8, -0.67 |
| 302.6 | A | 0, -0.03 | 0, 0.00 | 0, 0.00 | 13, -0.69 |
| 304.1 | A | 1, -0.04 | 0, 0.00 | 0, 0.00 | 17, -1.01 |
| 332.5 | A | 1, -0.07 | 0, 0.00 | 0, 0.00 | 2, -0.16 |
| 336.1 | A | 1, -0.07 | 0, -0.01 | 0, 0.00 | 2, -0.11 |
| 362.5 | A | 0, 0.00 | 0, 0.00 | 0, 0.00 | 0, -0.02 |
| 388.8 | A | 0, -0.01 | 0, 0.00 | 0, 0.00 | 2, -0.15 |
| 391.4 | A | 0, -0.01 | 0, 0.00 | 0, 0.00 | 2, -0.17 |
| 466.3 | A | 0, -0.01 | 0, 0.00 | 0, 0.00 | 12, -1.21 |
| 471.5 | A | 0, 0.00 | 0, 0.00 | 0, 0.00 | 13, -1.24 |
| 481.5 | A | 0, -0.01 | 0, 0.00 | 0, 0.00 | 12, -1.24 |
| 485.6 | A | 0, 0.00 | 0, 0.00 | 0, 0.00 | 12, -1.27 |
| 492.5 | A | 0, 0.00 | 0, 0.00 | 0, 0.00 | 13, -1.32 |
| 494.3 | A | 0, 0.00 | 0, 0.00 | 0, 0.00 | 15, -1.57 |
| 495.8 | A | 0, 0.00 | 0, 0.00 | 0, 0.00 | 13, -1.34 |
| 504.8 | A | 0, 0.00 | 0, 0.00 | 0, 0.00 | 13, -1.41 |
| 508.8 | A | 0, 0.00 | 0, 0.00 | 0, 0.00 | 14, -1.48 |
| 512.3 | A | 0, 0.00 | 0, 0.00 | 0, 0.00 | 14, -1.51 |
| 515.8 | A | 0, 0.00 | 0, 0.00 | 0, 0.00 | 14, -1.46 |
| 546.1 | A | 0, -0.01 | 0, 0.00 | 0, 0.00 | 15, -1.73 |

For a small change of mass, or a mode that the element dominates, and unless the mode mixes with a near one of its own symmetry, a shift is close to ω[√(1 − s(1 − m/m′)) − 1], where m and m′ are the two masses and s is the element's share of the kinetic energy. That is exact for a diatomic molecule, and for any mode to first order in the change of mass. For the mode at 226 cm⁻¹ (A) with ¹²⁴Sn that is 226.2 × [√(1 − 0.402 × 0.0419) − 1] = -1.91 cm⁻¹, against -1.87 from the whole matrix. The shifts are harmonic, and leave out the change of volume and the disorder of a mixture of isotopes.

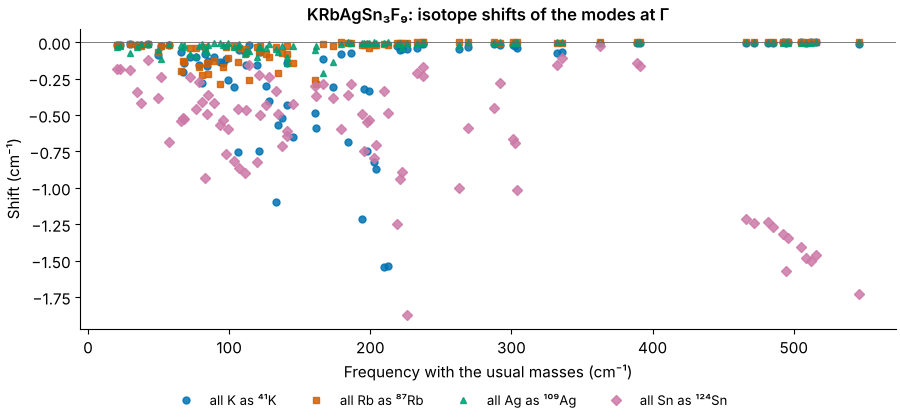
How far each real mode at Γ of ordering F1-3 (P1) moves when all atoms of one element are given another isotope's mass.

## Ordering F1-4 (P1)

It stands for 13% of the polymorph at 300 K. Its modes are its own, so what follows isn't averaged with other orderings.

The modes are from r²SCAN+rVV10, in our DFT code.

Changing an isotope changes the masses and leaves the force constants alone, so the shifts show which atoms each line belongs to. The dynamical matrix was built again from the force constants that were calculated for the vibrations at Γ, with each of the elements below in turn given another mass, and modes were paired by the overlap of their eigenvectors. A star marks a pair whose squared overlap is under 0.7, where the new mass mixes neighbouring modes and the shift means little. The masses are physical constants.

| Element | Usual mass (amu) | Substituted mass (amu) |
| --- | --- | --- |
| K | 39.098 | 40.962 |
| Rb | 85.468 | 86.909 |
| Ag | 107.868 | 108.905 |
| Sn | 118.710 | 123.905 |

| cm⁻¹ | Symmetry | K's share (%), and shift with ⁴¹K (cm⁻¹) | Rb's share (%), and shift with ⁸⁷Rb (cm⁻¹) | Ag's share (%), and shift with ¹⁰⁹Ag (cm⁻¹) | Sn's share (%), and shift with ¹²⁴Sn (cm⁻¹) |
| --- | --- | --- | --- | --- | --- |
| 21.1 | A | 3, -0.01 | 10, -0.02 | 35, -0.04 | 37, -0.17 |
| 22.8 | A | 4, -0.02 | 11, -0.02 | 27, -0.03 | 40, -0.19 |
| 30.3 | A | 3, -0.02 | 6, -0.01 | 34, -0.05 | 35, -0.23 |
| 34.8 | A | 2, -0.02 | 5, -0.01 | 26, -0.04 | 40, -0.30 |
| 38.3 | A | 2, -0.02 | 10, -0.03 | 7, -0.01 | 53, -0.44 |
| 47.0 | A | 1, -0.01 | 4, -0.02 | 19, -0.04 | 20, -0.21 |
| 49.8 | A | 11, -0.13 | 18, -0.07 | 20, -0.05 | 31, -0.33 |
| 54.3 | A | 2, -0.03 | 3, -0.02 | 33, -0.09 | 23, -0.34 |
| 55.2 | A | 2, -0.03 | 4, -0.02 | 13, -0.03 | 44, -0.45 |
| 64.5 | A | 7, -0.11 | 27, -0.15 | 4, -0.01 | 45, -0.63 |
| 67.1 | A | 7, -0.12 | 22, -0.12 | 4, -0.02 | 52, -0.76 |
| 69.3 | A | 7, -0.12 | 4, -0.02 | 42, -0.14 | 21, -0.32 |
| 71.7 | A | 10, -0.16 | 12, -0.07 | 5, -0.02 | 24, -0.37 |
| 75.8 | A | 9, -0.17 | 11, -0.07 | 21, -0.07 | 14, -0.22 |
| 79.0 | A | 5, -0.08 | 13, -0.09 | 4, -0.01 | 34, -0.61 |
| 81.1 | A | 15, -0.30 | 26, -0.18 | 4, -0.01 | 23, -0.38 |
| 82.7 | A | 9, -0.20 | 14, -0.10 | 5, -0.02 | 15, -0.27 |
| 84.4 | A | 9, -0.16 | 23, -0.16 | 12, -0.05 | 32, -0.56 |
| 87.1 | A | 1, -0.03 | 48, -0.35 | 2, -0.01 | 20, -0.38 |
| 88.0 | A | 9, -0.19 | 11, -0.08 | 6, -0.02 | 24, -0.45 |
| 91.1 | A | 7, -0.14 | 32, -0.24 | 2, -0.01 | 31, -0.59 |
| 95.0 | A | 8, -0.19 | 32, -0.25 | 2, -0.01 | 39, -0.78 |
| 96.4 | A | 6, -0.13 | 5, -0.04 | 5, -0.02 | 34, -0.70 |
| 98.9 | A | 10, -0.25 | 13, -0.11 | 7, -0.03 | 30, -0.63 |
| 101.8 | A | 19, -0.51 | 20, -0.17 | 8, -0.04 | 31, -0.71 |
| 103.4 | A | 11, -0.24 | 4, -0.04 | 9, -0.04 | 26, -0.55 |
| 105.4 | A | 5, -0.12 | 1, -0.01 | 11, -0.06 | 33, -0.74 |
| 110.4 | A | 2, -0.04 | 1, -0.01 | 22, -0.12 | 19, -0.47 |
| 114.3 | A | 16, -0.44 | 2, -0.02 | 3, -0.01 | 33, -0.79 |
| 117.6 | A | 13, -0.33 | 3, -0.04 | 12, -0.07 | 29, -0.79 |
| 118.0 | A | 4, -0.11 | 19, -0.18 | 10, -0.05 | 13, -0.31 |
| 121.6 | A | 21, -0.61 | 8, -0.09 | 13, -0.08 | 12, -0.31 |
| 123.1 | A | 2, -0.04 | 18, -0.18 | 5, -0.03 | 22, -0.55 |
| 125.9 | A | 8, -0.24 | 2, -0.02 | 16, -0.10 | 12, -0.33 |
| 129.8 | A | 9, -0.28 | 8, -0.09 | 2, -0.01 | 14, -0.37 |
| 131.4 | A | 15, -0.46 | 12, -0.13 | 1, -0.01 | 15, -0.42 |
| 136.1 | A | 22, -0.67 | 20, -0.22 | 5, -0.03 | 25, -0.73 |
| 137.7 | A | 13, -0.42 | 7, -0.08 | 5, -0.04 | 26, -0.75 |
| 138.9 | A | 5, -0.12 | 3, -0.03 | 13, -0.08 | 21, -0.61 |
| 143.5 | A | 26, -0.86 | 7, -0.08 | 10, -0.07 | 16, -0.48 |
| 146.4 | A | 18, -0.59 | 14, -0.17 | 5, -0.03 | 14, -0.44 |
| 159.0 | A | 15, -0.57 | 19, -0.25 | 1, -0.01 | 12, -0.39 |
| 160.0 | A | 14, -0.54 | 18, -0.24 | 7, -0.05 | 8, -0.28 |
| 166.9 | A | 1, -0.05 | 1, -0.02 | 16, -0.13 | 6, -0.23 |
| 174.7 | A | 5, -0.22 | 3, -0.04 | 30, -0.25 | 13, -0.49 |
| 178.9 | A | 1, -0.04 | 0, 0.00 | 2, -0.02 | 14, -0.52 |
| 186.1 | A | 14, -0.65 | 1, -0.01 | 0, 0.00 | 8, -0.34 |
| 189.4 | A | 4, -0.21 | 0, 0.00 | 1, -0.01 | 5, -0.21 |
| 193.1 | A | 23, -1.03 | 1, -0.01 | 1, -0.01 | 17, -0.70 |
| 196.6 | A | 12, -0.55 | 1, -0.01 | 0, 0.00 | 13, -0.55 |
| 198.5 | A | 16, -0.69 | 2, -0.02 | 0, 0.00 | 15, -0.62 |
| 201.5 | A | 11, -0.54 | 2, -0.03 | 0, 0.00 | 14, -0.60 |
| 204.4 | A | 20, -1.03 | 1, -0.01 | 0, 0.00 | 10, -0.42 |
| 205.7 | A | 18, -0.86 | 1, -0.02 | 0, 0.00 | 19, -0.82 |
| 208.9 | A | 32, -1.28 | 1, -0.01 | 0, 0.00 | 8, -0.32 |
| 210.4 | A | 30, -1.29 | 1, -0.01 | 0, 0.00 | 10, -0.43 |
| 219.6 | A | 0, -0.01 | 0, -0.01 | 1, -0.01 | 17, -0.82 |
| 220.2 | A | 0, -0.02 | 0, -0.01 | 1, -0.01 | 20, -0.95 |
| 220.5 | A | 0, -0.02 | 0, 0.00 | 3, -0.04 | 16, -0.77 |
| 228.1 | A | 1, -0.06 | 0, 0.00 | 1, -0.01 | 39, -1.88 |
| 232.0 | A | 1, -0.05 | 0, 0.00 | 1, -0.02 | 10, -0.45 |
| 235.9 | A | 0, -0.02 | 0, 0.00 | 0, 0.00 | 12, -0.54 |
| 239.5 | A | 0, -0.01 | 0, 0.00 | 0, 0.00 | 4, -0.18 |
| 261.6 | A | 1, -0.05 | 0, 0.00 | 1, -0.02 | 18, -0.98 |
| 265.0 | A | 0, -0.02 | 0, 0.00 | 0, 0.00 | 10, -0.56 |
| 288.4 | A | 0, -0.02 | 0, 0.00 | 0, 0.00 | 8, -0.49 |
| 295.4 | A | 0, -0.01 | 0, 0.00 | 0, 0.00 | 6, -0.39 |
| 298.5 | A | 0, 0.00 | 0, 0.00 | 0, 0.00 | 2, -0.16 |
| 303.0 | A | 1, -0.08 | 0, 0.00 | 0, 0.00 | 18, -1.15 |
| 303.4 | A | 1, -0.03 | 0, 0.00 | 0, 0.00 | 18, -1.13 |
| 332.3 | A | 1, -0.06 | 0, 0.00 | 0, 0.00 | 1, -0.09 |
| 337.5 | A | 1, -0.08 | 0, 0.00 | 0, 0.00 | 2, -0.13 |
| 360.3 | A | 0, 0.00 | 0, 0.00 | 0, 0.00 | 0, -0.03 |
| 388.4 | A | 0, -0.01 | 0, 0.00 | 0, 0.00 | 2, -0.14 |
| 390.1 | A | 0, -0.01 | 0, 0.00 | 0, 0.00 | 2, -0.15 |
| 462.9 | A | 0, -0.02 | 0, 0.00 | 0, 0.00 | 12, -1.18 |
| 472.1 | A | 0, 0.00 | 0, 0.00 | 0, 0.00 | 12, -1.20 |
| 479.9 | A | 0, 0.00 | 0, 0.00 | 0, 0.00 | 12, -1.23 |
| 482.8 | A | 0, -0.01 | 0, 0.00 | 0, 0.00 | 12, -1.24 |
| 490.6 | A | 0, 0.00 | 0, 0.00 | 0, 0.00 | 13, -1.35 |
| 492.1 | A | 0, 0.00 | 0, 0.00 | 0, 0.00 | 15, -1.59 |
| 494.8 | A | 0, 0.00 | 0, 0.00 | 0, 0.00 | 13, -1.34 |
| 504.6 | A | 0, 0.00 | 0, 0.00 | 0, 0.00 | 14, -1.45 |
| 508.2 | A | 0, 0.00 | 0, 0.00 | 0, 0.00 | 14, -1.46 |
| 512.0 | A | 0, 0.00 | 0, 0.00 | 0, 0.00 | 14, -1.47 |
| 515.2 | A | 0, 0.00 | 0, 0.00 | 0, 0.00 | 14, -1.46 |
| 544.1 | A | 0, -0.01 | 0, 0.00 | 0, 0.00 | 15, -1.72 |

For a small change of mass, or a mode that the element dominates, and unless the mode mixes with a near one of its own symmetry, a shift is close to ω[√(1 − s(1 − m/m′)) − 1], where m and m′ are the two masses and s is the element's share of the kinetic energy. That is exact for a diatomic molecule, and for any mode to first order in the change of mass. For the mode at 228 cm⁻¹ (A) with ¹²⁴Sn that is 228.1 × [√(1 − 0.388 × 0.0419) − 1] = -1.86 cm⁻¹, against -1.88 from the whole matrix. The shifts are harmonic, and leave out the change of volume and the disorder of a mixture of isotopes.

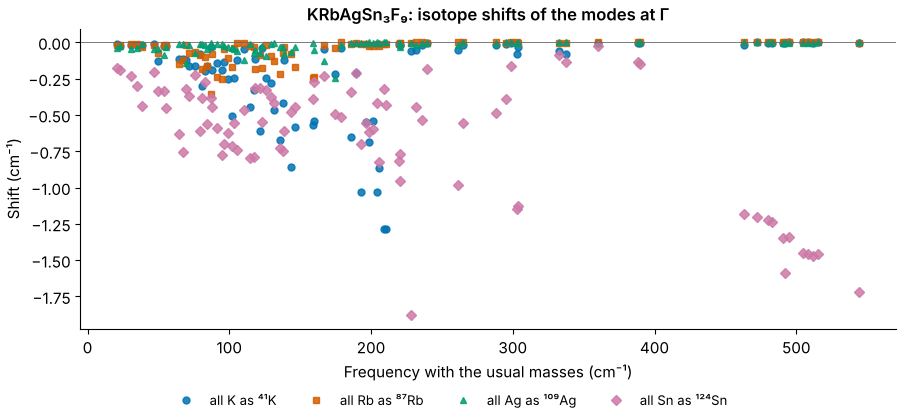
How far each real mode at Γ of ordering F1-4 (P1) moves when all atoms of one element are given another isotope's mass.
